# Isotope shifts of the vibrations: Cs2SrRhCl7, polymorph S1

The nominal charges in Cs2SrRhCl7 are Cs +1, Sr +2, Rh +3 and Cl -1.

The modes are from r²SCAN+rVV10, in our DFT code. The log of the vibrations tells of the occupations.

Changing an isotope changes the masses and leaves the force constants alone, so the shifts show which atoms each line belongs to. The dynamical matrix was built again from the force constants that were calculated for the vibrations at Γ, with each of the elements below in turn given another mass, and modes were paired by the overlap of their eigenvectors. A star marks a pair whose squared overlap is under 0.7, where the new mass mixes neighbouring modes and the shift means little. The masses are physical constants.

| Element | Usual mass (amu) | Substituted mass (amu) |
| --- | --- | --- |
| Cl | 35.450 | 36.966 |
| Sr | 87.620 | 85.909 |

| cm⁻¹ | Symmetry | Cl's share (%), and shift with ³⁷Cl (cm⁻¹) | Sr's share (%), and shift with ⁸⁶Sr (cm⁻¹) |
| --- | --- | --- | --- |
| 11.9 | A | 39, -0.10 | 2, 0.00 |
| 15.5 | B | 61, -0.20 | 16, 0.02 |
| 29.0 | A | 86, -0.52 | 6, 0.02 |
| 32.4 | B | 34, -0.23 | 6, 0.02 |
| 33.6 | A | 57, -0.40 | 31, 0.10 |
| 36.5 | B | 29, -0.22 | 0, 0.00 |
| 44.2 | A | 66, -0.61 | 14, 0.06 |
| 47.1 | A | 11, -0.11 | 5, 0.02 |
| 52.1 | A | 38, -0.41 | 3, 0.02 |
| 52.3 | B | 6, -0.07 | 0, 0.00 |
| 57.0 | A | 1, -0.01 | 0, 0.00 |
| 58.7 | B | 34, -0.43 | 33, 0.19 |
| 63.8 | A | 22, -0.29 | 14, 0.09 |
| 67.5 | A | 22, -0.32 | 22, 0.15 |
| 69.7 | B | 5, -0.08 | 2, 0.01 |
| 71.7 | A | 16, -0.25 | 0, 0.00 |
| 73.9 | B | 38, -0.62 | 10, 0.07 |
| 75.8 | A | 48, -0.75 | 9, 0.07 |
| 76.6 | B | 26, -0.42 | 18, 0.14 |
| 76.7 | B | 57, -0.91 | 7, 0.05 |
| 78.8 | B | 68, -1.06 | 13, 0.10 |
| 79.0 | A | 55, -0.90 | 9, 0.07 |
| 100.7 | B | 50, -1.07 | 11, 0.11 |
| 103.8 | B | 99, -2.14 | 0, 0.00 |
| 104.1 | A | 62, -1.33 | 31, 0.32 |
| 104.3 | A | 99, -2.15 | 0, 0.00 |
| 113.1 | B | 50, -1.17 | 42, 0.47 |
| 113.9 | A | 52, -1.22 | 29, 0.33 |
| 116.4 | B | 56, -1.34 | 24, 0.28 |
| 129.7 | B | 43, -1.14 | 54, 0.69 |
| 143.5 | A | 16, -0.49 | 73, 1.04 |
| 148.7 | A | 97, -3.00 | 1, 0.01 |
| 149.8 | B | 97, -3.02 | 1, 0.01 |
| 153.9 | A | 97, -3.10 | 1, 0.01 |
| 155.5 | B | 93, -3.00 | 3, 0.04 |
| 164.1 | A | 100, -3.40 | 0, 0.00 |
| 164.8 | B | 100, -3.41 | 0, 0.00 |
| 170.3 | A | 95, -3.37 | 0, 0.01 |
| 172.3 | B | 91, -3.23 | 4, 0.06 |
| 186.8 | B | 94, -3.64 | 2, 0.04 |
| 188.3 | A | 90, -3.55 | 0, 0.01 |
| 188.4 | A | 92, -3.58 | 2, 0.03 |
| 188.8 | B | 91, -3.56 | 0, 0.00 |
| 196.6 | A | 89, -3.63 | 4, 0.08 |
| 196.8 | B | 89, -3.61 | 4, 0.07 |
| 198.1 | A | 89, -3.67 | 7, 0.13 |
| 204.6 | B | 89, -3.77 | 4, 0.08 |
| 206.0 | A | 84, -3.59 | 11, 0.22 |
| 212.1 | B | 90, -3.94 | 7, 0.15 |
| 215.7 | A | 86, -3.81 | 13, 0.28 |
| 237.0 | B | 87, -4.24 | 13, 0.31 |
| 274.2 | B | 100, -5.68 | 0, 0.00 |
| 274.2 | A | 100, -5.68 | 0, 0.00 |
| 286.1 | A | 99, -5.89 | 0, 0.00 |
| 287.1 | B | 97, -5.79 | 0, 0.00 |
| 307.7 | B | 96, -6.13 | 0, 0.00 |
| 308.6 | A | 96, -6.17 | 0, 0.00 |
| 311.0 | A | 48, -3.08 | 0, 0.00 |
| 312.4 | B | 48, -3.09 | 0, 0.00 |
| 321.1 | B | 54, -3.55 | 0, 0.01 |
| 322.3 | A | 53, -3.54 | 0, 0.01 |
| 324.3 | B | 59, -3.91 | 0, 0.00 |
| 326.5 | A | 58, -3.88 | 0, 0.01 |

For a small change of mass, or a mode that the element dominates, and unless the mode mixes with a near one of its own symmetry, a shift is close to ω[√(1 − s(1 − m/m′)) − 1], where m and m′ are the two masses and s is the element's share of the kinetic energy. That is exact for a diatomic molecule, and for any mode to first order in the change of mass. For the mode at 309 cm⁻¹ (A) with ³⁷Cl that is 308.6 × [√(1 − 0.961 × 0.0410) − 1] = -6.14 cm⁻¹, against -6.17 from the whole matrix. The shifts are harmonic, and leave out the change of volume and the disorder of a mixture of isotopes.

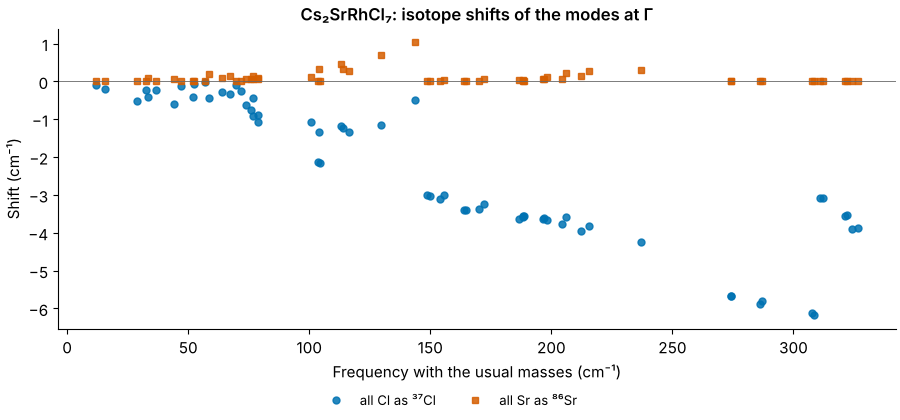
How far each real mode at Γ of polymorph S1 of Cs2SrRhCl7 moves when all atoms of one element are given another isotope's mass.
